# The melt: density, structure, diffusion, conductivity and viscosity: NaFeCuO2, polymorph S1

The nominal charges in NaFeCuO2 are Na +1, Fe +2, Cu +1 and O -2.

Classical molecular dynamics of the melt in a learned interatomic potential, with diffusion from mean squared displacements and viscosity from the Green–Kubo relation. A melt has no memory of a polymorph, so this holds for the composition. The box holds 300 atoms for 82 ps, so the melt cannot part into two liquids or lose a gas as a real one might, and diffusion in so small a box is somewhat too slow. The nuclei are classical, and the potential has no explicit electrons.

A box of 300 atoms was melted at 2120 K and drawn out into a cube. Copies were run at 1.05, 1.2 and 1.35 times 1570 K, from which a slab of polymorph S1 showed signs of melting beside its melt in the runs on the crystal. The melting point may lie well below that. Each settled for 12 ps and was measured for 20 ps at zero pressure, and then ran for 50 ps at its mean volume with a weak thermostat. The time step was 2 fs.

A run is left out if it swelled to over 2.5 times the volume of the crystal at rest, as when something boils off, or if its volume drifted steadily by over 6% from the first three tenths of the measured stretch to the last three. So is any run hotter than one that swelled.

| T (K) | Volume over the crystal's | Drift (%) | Kept |
| --- | --- | --- | --- |
| 1650 | 1.34 ± 0.02 | -0.2 | yes |
| 1880 | 1.38 ± 0.02 | 0.8 | yes |
| 2120 | 1.44 ± 0.01 | -0.4 | yes |

## Density and heat capacity

The enthalpy is measured from the crystal at rest, whose volume is 11.82 Å³ per atom. Errors are from five blocks, and are doubled, since a melt's blocks are correlated. The density is 1.66054 × 34.876/V, where 34.876 is the mean atomic mass.

| T set (K) | T found (K) | Enthalpy (meV/atom) | V (Å³/atom) | Density (g/cm³) |
| --- | --- | --- | --- | --- |
| 1650 | 1661 | 598.6 ± 8.8 | 15.78 ± 0.19 | 3.669 ± 0.044 |
| 1880 | 1870 | 691.0 ± 15.7 | 16.28 ± 0.20 | 3.557 ± 0.044 |
| 2120 | 2077 | 775.8 ± 24.6 | 17.02 ± 0.12 | 3.403 ± 0.024 |

A melt that is still settling, or boiling, shows a drift. These are successive tenths of each measured stretch, as the enthalpy and V.

| Tenth | 1650 K | 1880 K | 2120 K |
| --- | --- | --- | --- |
| 1 | 596.7, 15.90 | 664.4, 16.40 | 768.0, 16.93 |
| 2 | 607.0, 16.21 | 688.3, 16.37 | 753.2, 17.30 |
| 3 | 581.5, 15.48 | 684.7, 16.05 | 734.5, 16.91 |
| 4 | 592.6, 15.48 | 676.4, 15.86 | 737.0, 16.79 |
| 5 | 604.9, 15.79 | 665.0, 16.50 | 769.3, 16.95 |
| 6 | 602.4, 15.73 | 697.4, 16.28 | 803.0, 16.86 |
| 7 | 610.4, 15.74 | 693.9, 16.16 | 794.4, 17.49 |
| 8 | 610.6, 15.76 | 703.6, 16.15 | 790.6, 16.76 |
| 9 | 593.0, 15.86 | 709.9, 16.51 | 815.7, 17.00 |
| 10 | 586.4, 15.89 | 727.1, 16.54 | 792.7, 17.20 |

A straight line's slope is Σ (T − T̄) y / Σ (T − T̄)², with the temperatures found, and its error is from the points' errors or their scatter, whichever is larger. With y = ln V the expansion is 15.65/86529 = 181 ± 33 × 10⁻⁶/K, and with y the enthalpy the heat capacity is 36876/86529 = 0.4262 meV/K per atom, or 4.95 ± 0.73 k.

## Structure

g(r) is the density of one element's atoms at a distance r from another's, over their mean density. It was gathered in steps of 0.05 Å, and is printed in steps of 0.1 Å from the first that isn't empty.

At 1650 K:

| r (Å) | O–O | O–Na | O–Fe | O–Cu | Na–Na | Na–Fe | Na–Cu | Fe–Fe | Fe–Cu | Cu–Cu |
| --- | --- | --- | --- | --- | --- | --- | --- | --- | --- | --- |
| 1.55 | 0 | 0 | 0.01 | 0.01 | 0 | 0 | 0 | 0 | 0 | 0 |
| 1.65 | 0 | 0 | 0.70 | 0.31 | 0 | 0 | 0 | 0 | 0 | 0 |
| 1.75 | 0 | 0.01 | 4.77 | 1.64 | 0 | 0 | 0 | 0 | 0 | 0 |
| 1.85 | 0 | 0.10 | 9.04 | 2.66 | 0 | 0 | 0 | 0 | 0 | 0 |
| 1.95 | 0 | 0.54 | 7.64 | 2.23 | 0 | 0 | 0 | 0 | 0 | 0.03 |
| 2.05 | 0 | 1.43 | 4.19 | 1.36 | 0 | 0 | 0 | 0 | 0.01 | 0.28 |
| 2.15 | 0 | 2.20 | 1.93 | 0.84 | 0.02 | 0 | 0.01 | 0 | 0.04 | 1.42 |
| 2.25 | 0.01 | 2.65 | 0.89 | 0.55 | 0.03 | 0 | 0.04 | 0.03 | 0.16 | 4.02 |
| 2.35 | 0.04 | 2.56 | 0.45 | 0.40 | 0.11 | 0.04 | 0.11 | 0.12 | 0.39 | 5.68 |
| 2.45 | 0.12 | 2.29 | 0.27 | 0.32 | 0.24 | 0.15 | 0.26 | 0.36 | 0.69 | 6.66 |
| 2.55 | 0.30 | 1.94 | 0.19 | 0.26 | 0.39 | 0.39 | 0.45 | 0.64 | 0.91 | 6.38 |
| 2.65 | 0.67 | 1.63 | 0.17 | 0.33 | 0.59 | 0.76 | 0.63 | 0.94 | 1.10 | 5.28 |
| 2.75 | 1.10 | 1.35 | 0.16 | 0.31 | 0.78 | 1.20 | 0.78 | 1.28 | 1.22 | 4.47 |
| 2.85 | 1.58 | 1.17 | 0.17 | 0.37 | 1.02 | 1.48 | 0.92 | 1.46 | 1.19 | 3.44 |
| 2.95 | 1.87 | 1.01 | 0.20 | 0.40 | 1.18 | 2.00 | 1.02 | 1.64 | 1.15 | 2.71 |
| 3.05 | 2.14 | 0.93 | 0.23 | 0.46 | 1.28 | 2.22 | 1.06 | 1.81 | 1.14 | 2.37 |
| 3.15 | 2.11 | 0.87 | 0.28 | 0.49 | 1.46 | 2.22 | 1.02 | 1.88 | 0.98 | 1.99 |
| 3.25 | 2.00 | 0.82 | 0.33 | 0.56 | 1.57 | 2.15 | 1.03 | 1.99 | 0.99 | 1.71 |
| 3.35 | 1.76 | 0.77 | 0.42 | 0.63 | 1.52 | 2.10 | 0.97 | 1.88 | 0.85 | 1.54 |
| 3.45 | 1.54 | 0.81 | 0.51 | 0.69 | 1.45 | 2.02 | 0.93 | 1.74 | 0.80 | 1.48 |
| 3.55 | 1.41 | 0.80 | 0.60 | 0.75 | 1.34 | 1.81 | 0.85 | 1.56 | 0.73 | 1.42 |
| 3.65 | 1.23 | 0.82 | 0.71 | 0.80 | 1.31 | 1.70 | 0.81 | 1.36 | 0.66 | 1.34 |
| 3.75 | 1.08 | 0.81 | 0.80 | 0.84 | 1.28 | 1.56 | 0.79 | 1.07 | 0.57 | 1.36 |
| 3.85 | 0.94 | 0.88 | 0.89 | 0.88 | 1.16 | 1.45 | 0.75 | 0.84 | 0.57 | 1.48 |
| 3.95 | 0.87 | 0.89 | 1.02 | 0.95 | 1.08 | 1.32 | 0.73 | 0.57 | 0.52 | 1.53 |
| 4.05 | 0.82 | 0.92 | 1.08 | 0.99 | 1.03 | 1.21 | 0.67 | 0.49 | 0.50 | 1.72 |
| 4.15 | 0.82 | 0.96 | 1.18 | 1.00 | 0.98 | 1.09 | 0.67 | 0.40 | 0.52 | 1.77 |
| 4.25 | 0.80 | 1.05 | 1.26 | 1.04 | 0.97 | 0.93 | 0.67 | 0.41 | 0.54 | 1.95 |
| 4.35 | 0.80 | 1.05 | 1.34 | 1.04 | 0.95 | 0.90 | 0.66 | 0.39 | 0.61 | 2.00 |
| 4.45 | 0.81 | 1.13 | 1.41 | 1.03 | 0.89 | 0.83 | 0.62 | 0.46 | 0.61 | 2.05 |
| 4.55 | 0.78 | 1.19 | 1.42 | 0.98 | 0.89 | 0.77 | 0.65 | 0.52 | 0.68 | 2.09 |
| 4.65 | 0.79 | 1.20 | 1.46 | 0.97 | 0.87 | 0.76 | 0.65 | 0.53 | 0.75 | 2.12 |
| 4.75 | 0.84 | 1.29 | 1.42 | 0.92 | 0.84 | 0.74 | 0.67 | 0.62 | 0.78 | 2.09 |
| 4.85 | 0.83 | 1.26 | 1.36 | 0.89 | 0.87 | 0.75 | 0.74 | 0.72 | 0.87 | 2.03 |
| 4.95 | 0.86 | 1.23 | 1.26 | 0.86 | 0.87 | 0.75 | 0.75 | 0.79 | 0.87 | 1.88 |
| 5.05 | 0.90 | 1.21 | 1.17 | 0.84 | 0.92 | 0.78 | 0.83 | 0.88 | 0.91 | 1.82 |
| 5.15 | 0.91 | 1.18 | 1.11 | 0.81 | 0.91 | 0.82 | 0.85 | 0.96 | 0.97 | 1.65 |
| 5.25 | 0.97 | 1.13 | 1.02 | 0.81 | 0.98 | 0.90 | 0.86 | 1.06 | 0.98 | 1.55 |
| 5.35 | 1.02 | 1.09 | 0.97 | 0.80 | 0.96 | 0.88 | 0.90 | 1.16 | 1.02 | 1.46 |
| 5.45 | 1.06 | 1.06 | 0.94 | 0.81 | 0.97 | 0.95 | 0.95 | 1.25 | 1.03 | 1.37 |
| 5.55 | 1.11 | 1.00 | 0.87 | 0.84 | 1.01 | 1.01 | 0.96 | 1.28 | 0.99 | 1.31 |
| 5.65 | 1.12 | 0.98 | 0.86 | 0.85 | 1.03 | 1.06 | 0.97 | 1.30 | 0.98 | 1.24 |
| 5.75 | 1.14 | 0.93 | 0.84 | 0.85 | 1.06 | 1.08 | 1.00 | 1.36 | 1.01 | 1.19 |
| 5.85 | 1.16 | 0.90 | 0.84 | 0.89 | 1.09 | 1.12 | 0.99 | 1.38 | 0.97 | 1.22 |
| 5.95 | 1.14 | 0.90 | 0.83 | 0.93 | 1.12 | 1.16 | 0.98 | 1.35 | 0.99 | 1.18 |

At 1880 K:

| r (Å) | O–O | O–Na | O–Fe | O–Cu | Na–Na | Na–Fe | Na–Cu | Fe–Fe | Fe–Cu | Cu–Cu |
| --- | --- | --- | --- | --- | --- | --- | --- | --- | --- | --- |
| 1.55 | 0 | 0 | 0.03 | 0.02 | 0 | 0 | 0 | 0 | 0 | 0 |
| 1.65 | 0 | 0 | 0.91 | 0.44 | 0 | 0 | 0 | 0 | 0 | 0 |
| 1.75 | 0 | 0.01 | 4.87 | 1.94 | 0 | 0 | 0 | 0 | 0 | 0 |
| 1.85 | 0 | 0.13 | 8.36 | 2.91 | 0 | 0 | 0 | 0 | 0 | 0 |
| 1.95 | 0 | 0.62 | 7.11 | 2.60 | 0 | 0 | 0 | 0 | 0 | 0.04 |
| 2.05 | 0 | 1.50 | 4.13 | 1.70 | 0.02 | 0 | 0 | 0 | 0 | 0.30 |
| 2.15 | 0 | 2.25 | 2.10 | 1.04 | 0.04 | 0 | 0.01 | 0.02 | 0.06 | 1.55 |
| 2.25 | 0.01 | 2.46 | 1.03 | 0.67 | 0.11 | 0.02 | 0.07 | 0.11 | 0.22 | 3.21 |
| 2.35 | 0.05 | 2.48 | 0.56 | 0.48 | 0.15 | 0.08 | 0.17 | 0.21 | 0.53 | 4.68 |
| 2.45 | 0.13 | 2.25 | 0.37 | 0.41 | 0.26 | 0.20 | 0.36 | 0.42 | 0.77 | 5.25 |
| 2.55 | 0.35 | 1.77 | 0.25 | 0.36 | 0.44 | 0.49 | 0.56 | 0.75 | 1.02 | 5.05 |
| 2.65 | 0.63 | 1.55 | 0.21 | 0.37 | 0.61 | 0.74 | 0.76 | 1.01 | 1.37 | 4.22 |
| 2.75 | 1.05 | 1.32 | 0.19 | 0.41 | 0.78 | 1.13 | 0.91 | 1.34 | 1.31 | 3.55 |
| 2.85 | 1.40 | 1.13 | 0.22 | 0.44 | 1.02 | 1.55 | 1.08 | 1.54 | 1.34 | 2.89 |
| 2.95 | 1.67 | 0.99 | 0.22 | 0.47 | 1.24 | 1.83 | 1.11 | 1.62 | 1.30 | 2.44 |
| 3.05 | 1.89 | 0.89 | 0.27 | 0.50 | 1.26 | 1.96 | 1.15 | 1.78 | 1.26 | 2.18 |
| 3.15 | 1.94 | 0.87 | 0.30 | 0.56 | 1.31 | 2.04 | 1.16 | 1.68 | 1.11 | 1.79 |
| 3.25 | 1.85 | 0.83 | 0.36 | 0.62 | 1.35 | 2.08 | 1.13 | 1.80 | 1.08 | 1.69 |
| 3.35 | 1.70 | 0.78 | 0.44 | 0.66 | 1.47 | 1.93 | 1.03 | 1.71 | 0.99 | 1.48 |
| 3.45 | 1.59 | 0.76 | 0.49 | 0.73 | 1.45 | 1.87 | 0.96 | 1.74 | 0.94 | 1.43 |
| 3.55 | 1.47 | 0.80 | 0.58 | 0.80 | 1.29 | 1.74 | 0.96 | 1.49 | 0.79 | 1.34 |
| 3.65 | 1.36 | 0.80 | 0.68 | 0.85 | 1.23 | 1.66 | 0.90 | 1.20 | 0.74 | 1.23 |
| 3.75 | 1.17 | 0.82 | 0.77 | 0.90 | 1.18 | 1.52 | 0.83 | 1.06 | 0.71 | 1.30 |
| 3.85 | 0.99 | 0.85 | 0.88 | 0.97 | 1.20 | 1.43 | 0.85 | 0.82 | 0.63 | 1.33 |
| 3.95 | 0.91 | 0.88 | 0.95 | 1.02 | 1.10 | 1.28 | 0.79 | 0.62 | 0.57 | 1.35 |
| 4.05 | 0.86 | 0.93 | 1.07 | 1.03 | 1.07 | 1.20 | 0.72 | 0.52 | 0.62 | 1.37 |
| 4.15 | 0.83 | 0.98 | 1.15 | 1.09 | 0.95 | 1.18 | 0.76 | 0.50 | 0.58 | 1.49 |
| 4.25 | 0.80 | 0.98 | 1.19 | 1.10 | 0.98 | 0.97 | 0.71 | 0.45 | 0.61 | 1.52 |
| 4.35 | 0.79 | 1.05 | 1.28 | 1.08 | 0.94 | 0.88 | 0.69 | 0.47 | 0.64 | 1.65 |
| 4.45 | 0.80 | 1.11 | 1.34 | 1.09 | 0.92 | 0.87 | 0.68 | 0.48 | 0.67 | 1.65 |
| 4.55 | 0.80 | 1.14 | 1.39 | 1.08 | 0.85 | 0.79 | 0.74 | 0.49 | 0.73 | 1.74 |
| 4.65 | 0.83 | 1.19 | 1.36 | 1.02 | 0.86 | 0.77 | 0.74 | 0.55 | 0.78 | 1.73 |
| 4.75 | 0.82 | 1.21 | 1.36 | 1.02 | 0.91 | 0.78 | 0.74 | 0.65 | 0.84 | 1.74 |
| 4.85 | 0.85 | 1.22 | 1.31 | 0.96 | 0.91 | 0.76 | 0.79 | 0.71 | 0.85 | 1.71 |
| 4.95 | 0.82 | 1.18 | 1.25 | 0.94 | 0.91 | 0.79 | 0.81 | 0.80 | 0.92 | 1.65 |
| 5.05 | 0.87 | 1.18 | 1.20 | 0.90 | 0.89 | 0.83 | 0.82 | 0.88 | 0.96 | 1.53 |
| 5.15 | 0.91 | 1.15 | 1.08 | 0.89 | 0.95 | 0.85 | 0.89 | 0.95 | 1.01 | 1.45 |
| 5.25 | 0.93 | 1.15 | 1.02 | 0.87 | 0.93 | 0.91 | 0.90 | 1.04 | 1.00 | 1.43 |
| 5.35 | 0.99 | 1.09 | 1.00 | 0.86 | 0.93 | 0.92 | 0.94 | 1.10 | 1.03 | 1.36 |
| 5.45 | 1.01 | 1.06 | 0.94 | 0.86 | 0.98 | 0.95 | 0.95 | 1.17 | 1.04 | 1.28 |
| 5.55 | 1.04 | 1.03 | 0.91 | 0.87 | 1.02 | 1.00 | 0.96 | 1.24 | 1.07 | 1.24 |
| 5.65 | 1.08 | 0.97 | 0.88 | 0.86 | 1.03 | 1.04 | 0.99 | 1.24 | 1.05 | 1.25 |
| 5.75 | 1.13 | 0.95 | 0.85 | 0.89 | 1.02 | 1.09 | 1.01 | 1.30 | 1.06 | 1.20 |
| 5.85 | 1.11 | 0.94 | 0.84 | 0.92 | 1.03 | 1.11 | 1.02 | 1.30 | 1.05 | 1.15 |
| 5.95 | 1.12 | 0.89 | 0.85 | 0.93 | 1.09 | 1.11 | 0.99 | 1.28 | 1.02 | 1.13 |

At 2120 K:

| r (Å) | O–O | O–Na | O–Fe | O–Cu | Na–Na | Na–Fe | Na–Cu | Fe–Fe | Fe–Cu | Cu–Cu |
| --- | --- | --- | --- | --- | --- | --- | --- | --- | --- | --- |
| 1.55 | 0 | 0 | 0.05 | 0.04 | 0 | 0 | 0 | 0 | 0 | 0 |
| 1.65 | 0 | 0 | 1.18 | 0.70 | 0 | 0 | 0 | 0 | 0 | 0 |
| 1.75 | 0 | 0.02 | 5.07 | 2.52 | 0 | 0 | 0 | 0 | 0 | 0 |
| 1.85 | 0 | 0.20 | 7.81 | 3.37 | 0 | 0 | 0 | 0 | 0 | 0 |
| 1.95 | 0 | 0.73 | 6.58 | 2.90 | 0 | 0 | 0 | 0 | 0 | 0.04 |
| 2.05 | 0 | 1.49 | 4.06 | 1.95 | 0.04 | 0 | 0.01 | 0.01 | 0.02 | 0.33 |
| 2.15 | 0 | 2.13 | 2.19 | 1.16 | 0.03 | 0 | 0.02 | 0.06 | 0.11 | 1.21 |
| 2.25 | 0.02 | 2.35 | 1.21 | 0.82 | 0.10 | 0.03 | 0.11 | 0.09 | 0.38 | 2.43 |
| 2.35 | 0.09 | 2.31 | 0.64 | 0.59 | 0.16 | 0.08 | 0.26 | 0.32 | 0.65 | 3.45 |
| 2.45 | 0.20 | 2.07 | 0.44 | 0.47 | 0.33 | 0.24 | 0.47 | 0.49 | 1.04 | 3.76 |
| 2.55 | 0.37 | 1.74 | 0.33 | 0.46 | 0.43 | 0.40 | 0.69 | 0.83 | 1.32 | 3.64 |
| 2.65 | 0.59 | 1.48 | 0.28 | 0.45 | 0.53 | 0.83 | 0.87 | 1.17 | 1.44 | 3.15 |
| 2.75 | 0.95 | 1.27 | 0.26 | 0.46 | 0.72 | 1.12 | 1.11 | 1.45 | 1.56 | 2.80 |
| 2.85 | 1.24 | 1.15 | 0.24 | 0.45 | 0.96 | 1.40 | 1.15 | 1.68 | 1.56 | 2.37 |
| 2.95 | 1.50 | 1.01 | 0.25 | 0.49 | 1.07 | 1.62 | 1.29 | 1.74 | 1.50 | 2.05 |
| 3.05 | 1.66 | 0.91 | 0.28 | 0.57 | 1.21 | 1.86 | 1.27 | 1.70 | 1.38 | 1.83 |
| 3.15 | 1.78 | 0.86 | 0.33 | 0.60 | 1.15 | 1.84 | 1.33 | 1.65 | 1.31 | 1.55 |
| 3.25 | 1.75 | 0.81 | 0.36 | 0.68 | 1.36 | 1.84 | 1.22 | 1.60 | 1.12 | 1.36 |
| 3.35 | 1.67 | 0.79 | 0.46 | 0.71 | 1.31 | 1.83 | 1.18 | 1.60 | 1.14 | 1.28 |
| 3.45 | 1.59 | 0.78 | 0.51 | 0.76 | 1.34 | 1.71 | 1.16 | 1.56 | 1.05 | 1.22 |
| 3.55 | 1.50 | 0.80 | 0.61 | 0.87 | 1.27 | 1.62 | 1.05 | 1.34 | 0.98 | 1.21 |
| 3.65 | 1.38 | 0.82 | 0.63 | 0.89 | 1.30 | 1.56 | 0.99 | 1.22 | 0.87 | 1.24 |
| 3.75 | 1.24 | 0.82 | 0.76 | 0.91 | 1.24 | 1.53 | 0.95 | 0.99 | 0.81 | 1.05 |
| 3.85 | 1.09 | 0.85 | 0.83 | 1.00 | 1.15 | 1.37 | 0.91 | 0.82 | 0.71 | 1.10 |
| 3.95 | 0.94 | 0.87 | 0.89 | 1.08 | 1.10 | 1.28 | 0.86 | 0.76 | 0.69 | 1.09 |
| 4.05 | 0.86 | 0.90 | 1.00 | 1.09 | 1.03 | 1.19 | 0.83 | 0.56 | 0.68 | 1.09 |
| 4.15 | 0.85 | 0.95 | 1.13 | 1.14 | 1.03 | 1.08 | 0.84 | 0.53 | 0.67 | 1.17 |
| 4.25 | 0.84 | 0.96 | 1.18 | 1.15 | 0.97 | 1.00 | 0.82 | 0.50 | 0.66 | 1.21 |
| 4.35 | 0.81 | 1.06 | 1.26 | 1.16 | 0.92 | 0.93 | 0.78 | 0.49 | 0.71 | 1.19 |
| 4.45 | 0.82 | 1.06 | 1.29 | 1.15 | 0.97 | 0.88 | 0.75 | 0.53 | 0.75 | 1.31 |
| 4.55 | 0.81 | 1.13 | 1.35 | 1.12 | 0.88 | 0.84 | 0.75 | 0.57 | 0.84 | 1.24 |
| 4.65 | 0.82 | 1.13 | 1.30 | 1.10 | 0.93 | 0.80 | 0.78 | 0.63 | 0.83 | 1.29 |
| 4.75 | 0.82 | 1.17 | 1.30 | 1.07 | 0.89 | 0.77 | 0.82 | 0.66 | 0.87 | 1.26 |
| 4.85 | 0.85 | 1.16 | 1.26 | 1.02 | 0.88 | 0.80 | 0.83 | 0.72 | 0.92 | 1.33 |
| 4.95 | 0.86 | 1.17 | 1.20 | 1.01 | 0.94 | 0.82 | 0.84 | 0.79 | 0.96 | 1.23 |
| 5.05 | 0.87 | 1.14 | 1.18 | 0.96 | 0.89 | 0.82 | 0.87 | 0.87 | 1.05 | 1.32 |
| 5.15 | 0.90 | 1.11 | 1.10 | 0.95 | 0.95 | 0.84 | 0.90 | 0.94 | 1.04 | 1.25 |
| 5.25 | 0.92 | 1.11 | 1.03 | 0.93 | 0.92 | 0.86 | 0.93 | 0.98 | 1.04 | 1.25 |
| 5.35 | 0.97 | 1.05 | 0.99 | 0.90 | 0.95 | 0.90 | 0.94 | 1.04 | 1.12 | 1.22 |
| 5.45 | 0.99 | 1.03 | 0.95 | 0.93 | 0.93 | 0.93 | 1.00 | 1.09 | 1.08 | 1.20 |
| 5.55 | 1.04 | 1.01 | 0.92 | 0.91 | 1.03 | 0.99 | 1.00 | 1.20 | 1.11 | 1.15 |
| 5.65 | 1.06 | 0.98 | 0.91 | 0.91 | 1.06 | 1.03 | 1.02 | 1.20 | 1.09 | 1.11 |
| 5.75 | 1.08 | 0.98 | 0.88 | 0.91 | 1.03 | 1.04 | 1.02 | 1.26 | 1.10 | 1.13 |
| 5.85 | 1.10 | 0.96 | 0.88 | 0.90 | 1.11 | 1.06 | 1.05 | 1.22 | 1.09 | 1.10 |
| 5.95 | 1.11 | 0.93 | 0.87 | 0.93 | 1.05 | 1.10 | 1.02 | 1.27 | 1.07 | 1.08 |

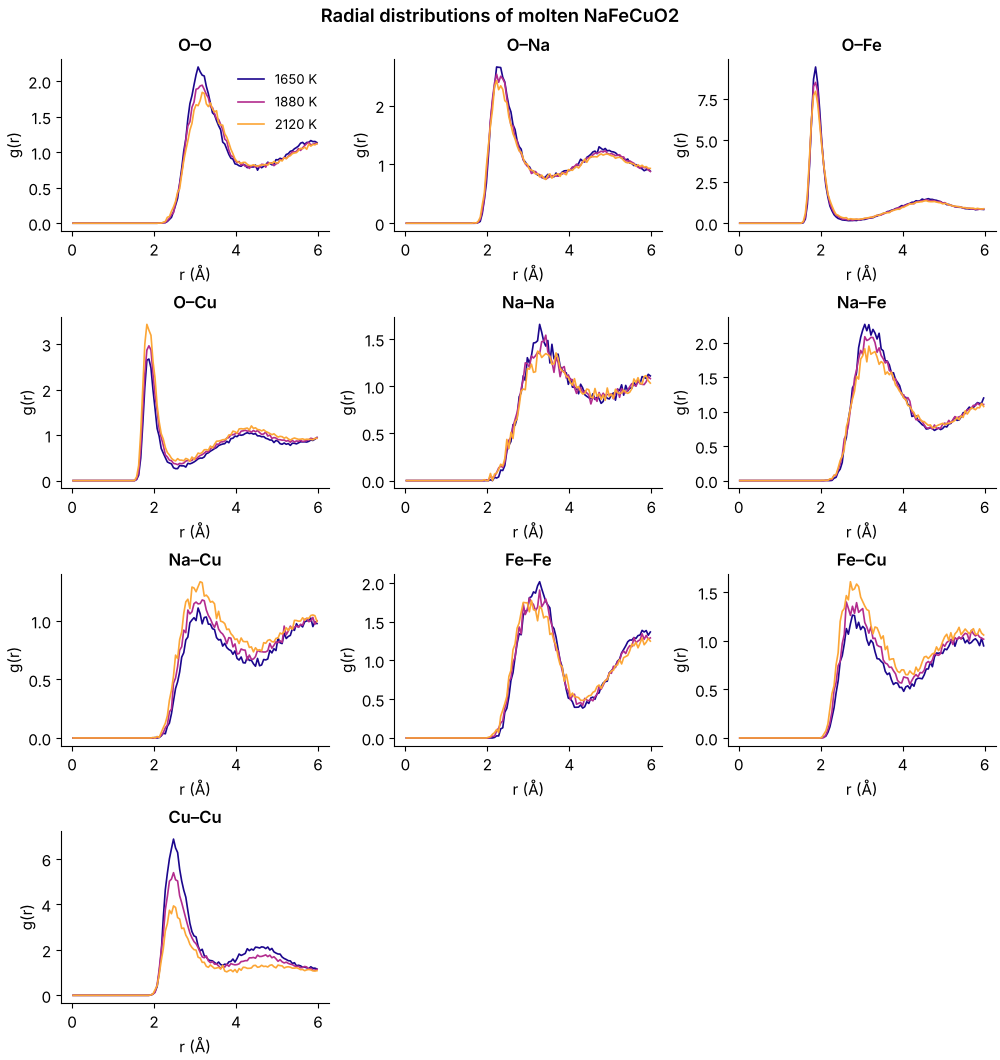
The radial distribution of each pair of elements in molten NaFeCuO2, at 1650, 1880 and 2120 K.

The number of neighbours is the integral of 4πr²ρ g(r) out to the minimum after the first peak, on the finer steps. A peak under 0.8 doesn't count, and a pair is left out unless g(r), smoothed, then falls to under 1 and under 0.6 of the peak within the range gathered.

| T (K) | Pair | Peak (Å) | Height | Minimum (Å) | Of the second round the first | Of the first round the second |
| --- | --- | --- | --- | --- | --- | --- |
| 1650 | O–O | 3.08 | 2.2 | 4.55 | 9.64 | 9.64 |
| 1880 | O–O | 3.18 | 1.9 | 4.35 | 8.27 | 8.27 |
| 2120 | O–O | 3.18 | 1.8 | 4.55 | 8.78 | 8.78 |
| 1650 | O–Na | 2.23 | 2.7 | 3.40 | 2.34 | 4.68 |
| 1880 | O–Na | 2.23 | 2.5 | 3.45 | 2.29 | 4.58 |
| 2120 | O–Na | 2.23 | 2.4 | 3.40 | 2.08 | 4.15 |
| 1650 | O–Fe | 1.88 | 9.4 | 2.75 | 1.83 | 3.65 |
| 1880 | O–Fe | 1.88 | 8.5 | 2.80 | 1.78 | 3.56 |
| 2120 | O–Fe | 1.88 | 7.9 | 2.90 | 1.74 | 3.49 |
| 1650 | O–Cu | 1.88 | 2.7 | 2.55 | 0.65 | 1.30 |
| 1880 | O–Cu | 1.88 | 3.0 | 2.60 | 0.77 | 1.54 |
| 2120 | O–Cu | 1.83 | 3.4 | 2.65 | 0.89 | 1.79 |
| 1650 | Na–Na | 3.28 | 1.7 | 4.80 | 5.42 | 5.42 |
| 1880 | Na–Na | 3.43 | 1.5 | 4.60 | 4.59 | 4.59 |
| 1650 | Na–Fe | 3.08 | 2.3 | 4.85 | 6.64 | 6.64 |
| 1880 | Na–Fe | 3.08 | 2.1 | 4.85 | 6.31 | 6.31 |
| 2120 | Na–Fe | 3.18 | 2.0 | 4.80 | 5.71 | 5.71 |
| 1880 | Na–Cu | 3.18 | 1.2 | 4.40 | 3.19 | 3.19 |
| 2120 | Na–Cu | 3.12 | 1.3 | 4.55 | 3.79 | 3.79 |
| 1650 | Fe–Fe | 3.28 | 2.0 | 4.25 | 3.83 | 3.83 |
| 1880 | Fe–Fe | 3.28 | 1.9 | 4.30 | 3.74 | 3.74 |
| 2120 | Fe–Fe | 3.08 | 1.8 | 4.35 | 3.66 | 3.66 |
| 1650 | Fe–Cu | 2.78 | 1.3 | 4.05 | 2.33 | 2.33 |
| 1880 | Fe–Cu | 2.88 | 1.4 | 4.00 | 2.49 | 2.49 |
| 2120 | Fe–Cu | 2.73 | 1.6 | 4.15 | 3.02 | 3.02 |

## Diffusion

The mean squared displacement of O, in Å²:

| Time (ps) | 1650 K | 1880 K | 2120 K |
| --- | --- | --- | --- |
| 0.1 | 0.53 | 0.65 | 0.78 |
| 0.2 | 0.90 | 1.15 | 1.43 |
| 0.3 | 1.18 | 1.58 | 2.01 |
| 0.4 | 1.40 | 1.95 | 2.54 |
| 0.7 | 1.98 | 2.92 | 3.98 |
| 1.2 | 2.82 | 4.37 | 6.17 |
| 1.9 | 3.92 | 6.27 | 9.14 |
| 3.1 | 5.76 | 9.33 | 14.07 |
| 5.0 | 8.68 | 14.09 | 21.52 |
| 7.5 | 12.36 | 20.18 | 31.03 |
| 10.0 | 15.86 | 26.07 | 40.08 |
| 12.5 | 19.35 | 32.09 | 49.07 |
| 15.0 | 22.67 | 38.08 | 58.43 |
| 17.5 | 25.55 | 43.16 | 66.98 |
| 20.0 | 28.25 | 49.11 | 75.81 |

The mean squared displacement of Na, in Å²:

| Time (ps) | 1650 K | 1880 K | 2120 K |
| --- | --- | --- | --- |
| 0.1 | 0.89 | 1.06 | 1.24 |
| 0.2 | 1.59 | 1.98 | 2.44 |
| 0.3 | 2.13 | 2.75 | 3.48 |
| 0.4 | 2.60 | 3.47 | 4.46 |
| 0.7 | 3.85 | 5.51 | 7.33 |
| 1.2 | 5.77 | 8.83 | 11.94 |
| 1.9 | 8.35 | 13.28 | 18.08 |
| 3.1 | 12.89 | 20.44 | 28.95 |
| 5.0 | 19.59 | 31.28 | 45.73 |
| 7.5 | 28.33 | 45.88 | 67.26 |
| 10.0 | 37.02 | 60.95 | 88.65 |
| 12.5 | 46.55 | 74.45 | 109.93 |
| 15.0 | 56.44 | 88.77 | 132.67 |
| 17.5 | 66.04 | 102.93 | 153.14 |
| 20.0 | 74.85 | 118.35 | 174.60 |

The mean squared displacement of Fe, in Å²:

| Time (ps) | 1650 K | 1880 K | 2120 K |
| --- | --- | --- | --- |
| 0.1 | 0.33 | 0.40 | 0.48 |
| 0.2 | 0.60 | 0.77 | 0.96 |
| 0.3 | 0.79 | 1.06 | 1.37 |
| 0.4 | 0.96 | 1.33 | 1.77 |
| 0.7 | 1.37 | 2.04 | 2.84 |
| 1.2 | 1.98 | 3.12 | 4.53 |
| 1.9 | 2.78 | 4.58 | 6.77 |
| 3.1 | 4.26 | 6.89 | 10.71 |
| 5.0 | 6.65 | 10.52 | 16.69 |
| 7.5 | 9.71 | 15.16 | 24.37 |
| 10.0 | 12.73 | 20.00 | 32.01 |
| 12.5 | 15.55 | 24.89 | 40.73 |
| 15.0 | 18.90 | 29.70 | 48.86 |
| 17.5 | 21.89 | 33.83 | 56.93 |
| 20.0 | 24.13 | 38.82 | 64.87 |

The mean squared displacement of Cu, in Å²:

| Time (ps) | 1650 K | 1880 K | 2120 K |
| --- | --- | --- | --- |
| 0.1 | 0.40 | 0.48 | 0.56 |
| 0.2 | 0.88 | 1.11 | 1.35 |
| 0.3 | 1.26 | 1.66 | 2.08 |
| 0.4 | 1.60 | 2.17 | 2.75 |
| 0.7 | 2.52 | 3.59 | 4.68 |
| 1.2 | 3.90 | 5.77 | 7.66 |
| 1.9 | 5.74 | 8.63 | 11.52 |
| 3.1 | 8.70 | 13.24 | 17.82 |
| 5.0 | 13.18 | 20.31 | 27.61 |
| 7.5 | 18.68 | 29.57 | 39.92 |
| 10.0 | 23.53 | 38.99 | 52.50 |
| 12.5 | 28.56 | 48.16 | 64.25 |
| 15.0 | 32.77 | 57.86 | 76.45 |
| 17.5 | 37.34 | 66.34 | 88.91 |
| 20.0 | 40.54 | 76.36 | 102.55 |

D is a sixth of the slope between a tenth and four tenths of the run, with an error from resampling the atoms. The table has it in 10⁻⁵ cm²/s, which is a tenth of an Å²/ps.

| Element | 1650 K | 1880 K | 2120 K |
| --- | --- | --- | --- |
| O | 2.19 ± 0.12 | 3.88 ± 0.28 | 6.03 ± 0.35 |
| Na | 6.21 ± 0.56 | 9.60 ± 0.94 | 14.34 ± 1.20 |
| Fe | 1.98 ± 0.21 | 3.14 ± 0.27 | 5.39 ± 0.42 |
| Cu | 3.06 ± 0.25 | 6.20 ± 0.66 | 8.26 ± 0.88 |

## Ionic conductivity

If the ions moved independently with their nominal charges, σ would be Σ N q² D / (V kT), which is 16.02 S/cm when q is in e, D in Å²/ps, V in Å³ and kT in eV. At 1650 K that is 16.02 × (120 × 2² × 0.2189 + 60 × 1² × 0.6205 + 60 × 2² × 0.1976 + 60 × 1² × 0.3063)/(4735 × 0.1422) = 4.95 S/cm. Ions that are bound in a complex move together and carry less. So the second value uses the growth of the squared total dipole, Σ q r, between 1 and 3 ps, in the place of 6 t Σ N q² D. Its error is from five blocks.

| T (K) | Independent (S/cm) | Dipole's growth over 6 t V (e²/Å ps) | Together (S/cm) |
| --- | --- | --- | --- |
| 1650 | 4.95 ± 0.21 | 4.37e-2 ± 9.02e-3 | 4.92 ± 1.02 |
| 1880 | 7.22 ± 0.33 | 5.13e-2 ± 9.52e-3 | 5.07 ± 0.94 |
| 2120 | 9.52 ± 0.37 | 6.59e-2 ± 1.26e-2 | 5.78 ± 1.11 |

## Viscosity

The viscosity is V/kT times the integral of a shear stress's correlation with itself. Five independent shear stresses were followed, each in two halves of the run, and the error is the standard error of those ten. The table has the integral in mPa s against its upper limit.

| Limit (ps) | 1650 K | 1880 K | 2120 K |
| --- | --- | --- | --- |
| 0.2 | 2.21 ± 0.21 | 1.62 ± 0.06 | 1.33 ± 0.08 |
| 0.4 | 3.19 ± 0.42 | 2.10 ± 0.13 | 1.56 ± 0.12 |
| 0.6 | 4.02 ± 0.60 | 2.31 ± 0.15 | 1.75 ± 0.14 |
| 0.8 | 4.57 ± 0.76 | 2.39 ± 0.21 | 1.84 ± 0.19 |
| 1.0 | 5.04 ± 0.88 | 2.43 ± 0.22 | 1.87 ± 0.19 |
| 1.2 | 5.32 ± 0.95 | 2.42 ± 0.23 | 1.87 ± 0.23 |
| 1.4 | 5.50 ± 1.01 | 2.42 ± 0.29 | 1.94 ± 0.26 |
| 1.6 | 5.58 ± 1.04 | 2.41 ± 0.32 | 1.98 ± 0.29 |
| 1.8 | 5.70 ± 1.11 | 2.37 ± 0.33 | 2.02 ± 0.32 |
| 2.0 | 5.60 ± 1.14 | 2.31 ± 0.30 | 2.07 ± 0.31 |
| 2.2 | 5.55 ± 1.16 | 2.23 ± 0.29 | 2.09 ± 0.33 |
| 2.4 | 5.49 ± 1.16 | 2.27 ± 0.31 | 2.16 ± 0.33 |
| 2.6 | 5.47 ± 1.16 | 2.27 ± 0.37 | 2.23 ± 0.36 |
| 2.8 | 5.43 ± 1.15 | 2.32 ± 0.42 | 2.30 ± 0.40 |
| 3.0 | 5.38 ± 1.10 | 2.41 ± 0.48 | 2.31 ± 0.42 |
| 3.2 | 5.27 ± 1.11 | 2.44 ± 0.52 | 2.24 ± 0.43 |
| 3.4 | 5.14 ± 1.09 | 2.49 ± 0.54 | 2.16 ± 0.44 |
| 3.6 | 5.04 ± 1.09 | 2.41 ± 0.56 | 2.02 ± 0.43 |
| 3.8 | 4.93 ± 1.08 | 2.49 ± 0.56 | 1.96 ± 0.46 |
| 4.0 | 4.86 ± 1.08 | 2.63 ± 0.59 | 1.98 ± 0.45 |

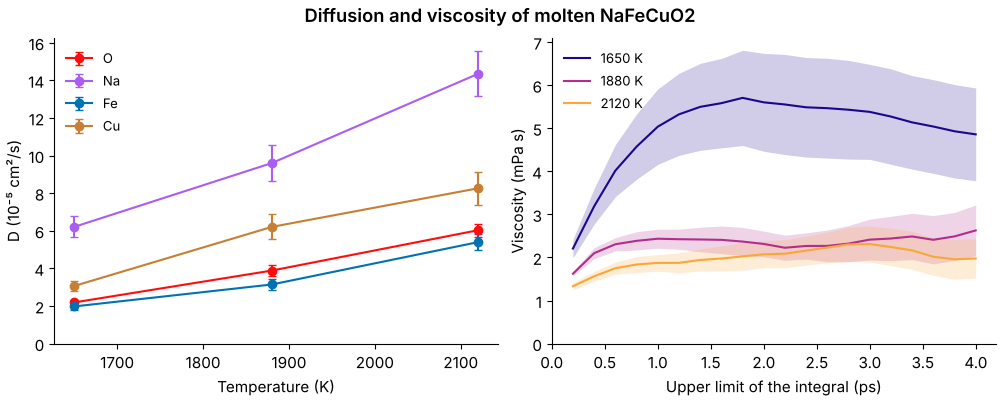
Each element's diffusion coefficient in molten NaFeCuO2 against temperature (left), and the Green–Kubo integral of its shear stress with its standard error (right). Its noise grows with the limit, so a viscosity is read from the first stretch that rises by under 15%, if there is one, and leaves out any later drift.

Noise grows with the limit, so the value taken is the mean over the first stretch, from 0.6, 1, 1.4 or 2 ps to twice that, in which the integral rises by under 15%. Half that stretch's change is added to its error in quadrature. Failing such a stretch the last is used, and gives only a lower limit if the rise is larger than the error. At 1650 K it is 5.46 ± 1.06 mPa s, from 1 to 2 ps. At 1880 K it is 2.39 ± 0.21 mPa s, from 0.6 to 1.2 ps. At 2120 K it is 1.83 ± 0.20 mPa s, from 0.6 to 1.2 ps.

In the runs of the melt the potential warned, for 2% of the configurations, that its answers are less reliable.
